# Infrared spectrum and reflectivity: BaEuZnBr6, polymorph S267

The nominal charges in BaEuZnBr6 are Ba +2, Eu +2, Zn +2 and Br -1.

## The lines

A vibration absorbs infrared light if it moves charge. Its dipole p is the sum over the atoms of the Born charge times the mass-weighted eigenvector over the root of the mass. The modes are from r²SCAN+rVV10 with a Hubbard U of 2.84 eV on Eu and the Born charges from HSE06, both in our DFT code. A line's strength, averaged over directions, is 974.88 |p|² in km/mol of cells, with p in e/√amu. For the strongest, at 159 cm⁻¹ (A), that is 974.88 × 0.12781 = 124.6 km/mol, or 62.3 for each of the cell's 2 formula units.

The log of the vibrations tells of the spins and the U.

| cm⁻¹ | µm | Symmetry | Strength (km/mol per formula unit) | Share of all (%) | Share along x, y, z (%) | Kinetic energy and motion |
| --- | --- | --- | --- | --- | --- | --- |
| 28.0 | 356.7 | A | 3.19 | 0.4 | 44 12 44 | Br 82% |
| 29.9 | 334.7 | A | 2.94 | 0.4 | 57 0 43 | Br 67%, Eu 17% |
| 37.6 | 265.7 | A | 0.810 | 0.1 | 8 87 5 | Br 77% |
| 39.4 | 254.0 | A | 0.258 | 0.0 | 33 3 64 | Br 71% |
| 42.3 | 236.6 | A | 2.04 | 0.3 | 0 70 30 | Br 69%, Zn 17% |
| 45.2 | 221.3 | A | 1.10 | 0.1 | 58 30 12 | Br 63%, Eu 23% |
| 48.6 | 205.8 | A | 5.34 | 0.7 | 11 40 48 | Br 58%, Zn 16% |
| 49.0 | 204.1 | A | 2.97 | 0.4 | 39 26 35 | Br 67%, Ba 20% |
| 51.9 | 192.5 | A | 2.48 | 0.3 | 65 4 31 | Br 55%, Eu 16%, Ba 16% |
| 53.4 | 187.3 | A | 3.38 | 0.4 | 68 27 5 | Br 49%, Ba 38% |
| 54.1 | 184.7 | A | 10.3 | 1.3 | 14 85 1 | Br 63%, Eu 27% |
| 59.2 | 169.0 | A | 0.167 | 0.0 | 32 63 5 | Br 40%, Eu 34%, Ba 16% |
| 59.5 | 168.0 | A | 2.86 | 0.4 | 7 19 74 | Br 48%, Eu 28%, Zn 17% |
| 61.5 | 162.5 | A | 4.64 | 0.6 | 29 69 2 | Br 57%, Eu 26% |
| 66.5 | 150.4 | A | 4.85 | 0.6 | 66 3 32 | Br 92% |
| 69.2 | 144.5 | A | 0.955 | 0.1 | 3 10 87 | Br 83% |
| 71.6 | 139.6 | A | 1.32 | 0.2 | 32 17 51 | Br 77% |
| 73.3 | 136.4 | A | 1.06 | 0.1 | 10 50 40 | Br 69% |
| 74.5 | 134.2 | A | 1.28 | 0.2 | 83 4 12 | Br 63%, Eu 16% |
| 76.3 | 131.1 | A | 5.12 | 0.6 | 5 22 73 | Br 82% |
| 79.1 | 126.4 | A | 3.00 | 0.4 | 47 37 16 | Br 80% |
| 80.4 | 124.3 | A | 12.3 | 1.5 | 0 16 84 | Br 69%, Zn 18%; bends ZnBr₄ groups |
| 82.7 | 121.0 | A | 3.41 | 0.4 | 38 17 44 | Br 89% |
| 84.6 | 118.2 | A | 29.1 | 3.7 | 7 2 91 | Br 57%, Ba 30% |
| 87.9 | 113.8 | A | 15.6 | 2.0 | 2 15 82 | Br 66%, Eu 26% |
| 91.3 | 109.5 | A | 6.87 | 0.9 | 0 41 59 | Br 78% |
| 96.1 | 104.0 | A | 13.8 | 1.7 | 33 64 3 | Br 68%; stretches Eu–Br |
| 98.4 | 101.7 | A | 6.29 | 0.8 | 79 20 0 | Br 88% |
| 99.5 | 100.5 | A | 45.2 | 5.7 | 59 38 3 | Br 62%, Ba 23% |
| 103.6 | 96.5 | A | 36.2 | 4.6 | 46 46 7 | Br 59%, Eu 20%, Ba 18% |
| 105.2 | 95.0 | A | 26.1 | 3.3 | 11 76 13 | Br 61%, Ba 23% |
| 109.0 | 91.7 | A | 4.60 | 0.6 | 0 97 3 | Br 59%, Ba 23%; stretches Eu–Br |
| 110.5 | 90.5 | A | 13.0 | 1.6 | 72 5 23 | Br 66%; stretches Eu–Br |
| 111.4 | 89.7 | A | 51.9 | 6.5 | 3 16 81 | Br 81%; stretches Eu–Br |
| 113.3 | 88.3 | A | 43.8 | 5.5 | 99 1 0 | Br 73%, Ba 20% |
| 119.6 | 83.6 | A | 1.86 | 0.2 | 35 10 55 | Br 79%; stretches Eu–Br |
| 120.4 | 83.0 | A | 6.05 | 0.8 | 10 10 80 | Br 45%, Ba 34% |
| 124.1 | 80.6 | A | 4.78 | 0.6 | 56 41 3 | Br 74%, Ba 18% |
| 124.6 | 80.3 | A | 19.8 | 2.5 | 9 85 6 | Br 75%, Ba 20% |
| 129.0 | 77.5 | A | 35.0 | 4.4 | 62 33 5 | Br 71%; bends ZnBr₄ groups |
| 136.4 | 73.3 | A | 12.7 | 1.6 | 74 12 14 | Br 85%; stretches Eu–Br |
| 153.8 | 65.0 | A | 43.4 | 5.5 | 3 75 22 | Br 77%, Eu 19%; stretches Eu–Br |
| 158.7 | 63.0 | A | 62.3 | 7.8 | 0 7 92 | Br 76%, Eu 22%; stretches Eu–Br |
| 179.2 | 55.8 | A | 7.46 | 0.9 | 47 52 1 | Br 97%; stretches Zn–Br symmetrically |
| 181.9 | 55.0 | A | 1.86 | 0.2 | 2 66 31 | Br 96%; stretches Zn–Br symmetrically |
| 188.0 | 53.2 | A | 31.5 | 4.0 | 32 66 2 | Br 51%, Zn 47%; stretches Zn–Br out of phase |
| 201.8 | 49.6 | A | 28.6 | 3.6 | 16 30 54 | Zn 50%, Br 49%; stretches Zn–Br out of phase |
| 216.2 | 46.3 | A | 46.1 | 5.8 | 58 12 31 | Zn 58%, Br 41%; stretches Zn–Br out of phase |
| 218.6 | 45.7 | A | 32.0 | 4.0 | 17 77 7 | Zn 57%, Br 43%; stretches Zn–Br out of phase |
| 228.1 | 43.8 | A | 50.7 | 6.4 | 6 16 78 | Zn 60%, Br 39%; stretches Zn–Br out of phase |
| 232.8 | 42.9 | A | 41.4 | 5.2 | 78 22 0 | Zn 59%, Br 41%; stretches Zn–Br out of phase |

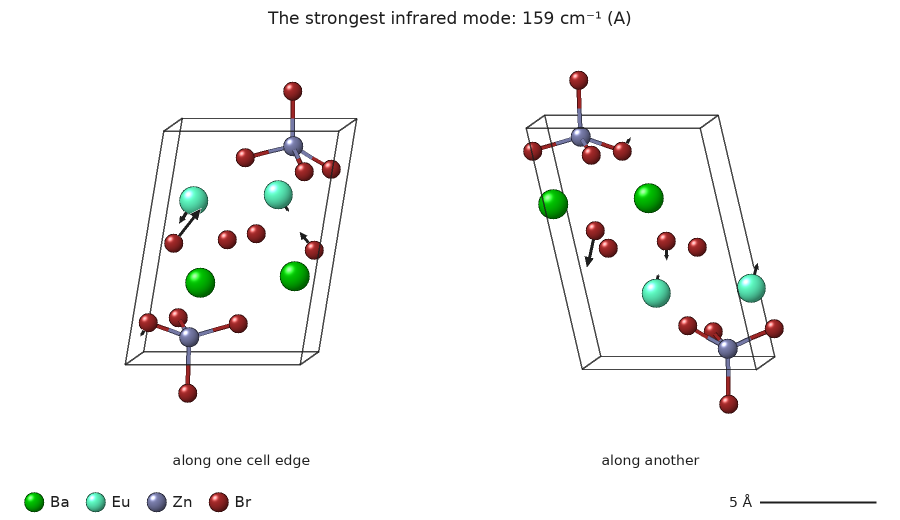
The strongest infrared mode of polymorph S267 of BaEuZnBr6, at 159 cm⁻¹ (A). Its kinetic energy and motion: Br 76%, Eu 22%; stretches Eu–Br. The arrows give the atoms' displacements, much enlarged and seen along two edges of the cell. Those under 15% of the largest are left out.

## The spectrum

A line's oscillator tensor is S(αβ) = 4π(e²/4πε₀) p(α) p(β)/V, with e²/4πε₀ = 14.400 eV Å and V = 591.09 Å³, times 521.47² to put it in cm⁻². With ε∞, from the permittivity's run, in the last row:

| cm⁻¹ | S xx | yy | zz | yz | xz | xy |
| --- | --- | --- | --- | --- | --- | --- |
| 28.0 | 238 | 67 | 241 | -127 | 239 | -127 |
| 29.9 | 285 | 0 | 217 | -2 | 249 | -3 |
| 37.6 | 11 | 121 | 6 | -28 | -9 | 37 |
| 39.4 | 14 | 1 | 28 | 6 | 20 | 4 |
| 42.3 | 0 | 245 | 104 | 160 | -3 | -5 |
| 45.2 | 109 | 56 | 23 | 36 | 50 | 78 |
| 48.6 | 103 | 369 | 440 | -403 | 213 | -195 |
| 49.0 | 196 | 134 | 177 | -154 | -187 | 162 |
| 51.9 | 274 | 18 | 131 | 49 | 189 | 71 |
| 53.4 | 392 | 157 | 27 | -66 | 104 | -249 |
| 54.1 | 254 | 1493 | 12 | 136 | -56 | -616 |
| 59.2 | 9 | 18 | 1 | -5 | 4 | -13 |
| 59.5 | 33 | 94 | 362 | 184 | -109 | -55 |
| 61.5 | 227 | 548 | 18 | 99 | 64 | 353 |
| 66.5 | 543 | 23 | 261 | 78 | -377 | -113 |
| 69.2 | 5 | 17 | 142 | 49 | 26 | 9 |
| 71.6 | 73 | 37 | 115 | -65 | -91 | 52 |
| 73.3 | 19 | 90 | 73 | -81 | 37 | -41 |
| 74.5 | 182 | 9 | 27 | -16 | -70 | 41 |
| 76.3 | 42 | 191 | 641 | -350 | -165 | 90 |
| 79.1 | 242 | 191 | 80 | 124 | -139 | -215 |
| 80.4 | 9 | 336 | 1747 | 766 | 124 | 54 |
| 82.7 | 224 | 100 | 258 | -161 | -240 | 150 |
| 84.6 | 333 | 115 | 4529 | -723 | -1227 | 196 |
| 87.9 | 56 | 412 | 2204 | -953 | -351 | 152 |
| 91.3 | 0 | 482 | 690 | 577 | 13 | 11 |
| 96.1 | 785 | 1494 | 70 | 324 | 235 | 1083 |
| 98.4 | 853 | 219 | 3 | 24 | -48 | -432 |
| 99.5 | 4531 | 2941 | 254 | 865 | 1073 | 3651 |
| 103.6 | 2862 | 2864 | 451 | -1137 | 1136 | -2863 |
| 105.2 | 512 | 3367 | 577 | 1394 | -544 | -1313 |
| 109.0 | 1 | 759 | 26 | -140 | -5 | 26 |
| 110.5 | 1599 | 106 | 509 | 233 | -902 | -413 |
| 111.4 | 295 | 1382 | 7182 | -3150 | 1455 | -638 |
| 113.3 | 7425 | 61 | 0 | 2 | -21 | -675 |
| 119.6 | 110 | 32 | 175 | 75 | 139 | 60 |
| 120.4 | 103 | 100 | 830 | 288 | -293 | -101 |
| 124.1 | 455 | 335 | 25 | -92 | 107 | -391 |
| 124.6 | 307 | 2872 | 207 | 772 | 252 | 940 |
| 129.0 | 3698 | 1990 | 281 | 747 | 1019 | 2713 |
| 136.4 | 1602 | 267 | 299 | 282 | 692 | 653 |
| 153.8 | 234 | 5550 | 1630 | -3007 | -617 | 1139 |
| 158.7 | 40 | 772 | 9828 | 2755 | -624 | -175 |
| 179.2 | 600 | 666 | 7 | 70 | -67 | -632 |
| 181.9 | 8 | 210 | 100 | -145 | -28 | 40 |
| 188.0 | 1738 | 3558 | 82 | 540 | -378 | -2487 |
| 201.8 | 773 | 1472 | 2645 | 1973 | -1430 | -1066 |
| 216.2 | 4543 | 919 | 2404 | 1486 | 3305 | 2043 |
| 218.6 | 919 | 4192 | 356 | -1222 | 572 | -1962 |
| 228.1 | 549 | 1389 | 6724 | -3056 | -1921 | 873 |
| 232.8 | 5513 | 1543 | 10 | -127 | -239 | 2916 |
| ε∞ | 3.277 | 3.277 | 3.280 | -0.027 | 0.016 | 0.041 |

Each line is a damped oscillator, which adds S/(ω₀² − ω² − iγω) to ε∞. A harmonic calculation gives no γ, so for drawing and tabulating the curves it is set to 3 cm⁻¹ plus 2% of ω₀, which is a setting and not a result. The peaks' heights rest on that, and their areas don't. With the complex index N = √ε, the reflectivity at normal incidence is |(N − 1)/(N + 1)|² and the absorption coefficient is 4πω Im N, with ω in cm⁻¹. Where a line is strong enough for its longitudinal frequency to lie well above it compared with the damping, the real part of the permittivity along its polarisation is negative over much of the range between the two, so light of that polarisation is strongly reflected there (a reststrahlen band), with a peak reflectivity that depends on the assumed damping. The permittivity has off-diagonal entries, which mix the polarisations, so these curves from its diagonal are approximate.

| cm⁻¹ | ε xx (real, imaginary) | ε yy (real, imaginary) | ε zz (real, imaginary) | Reflectivity along x, y, z (%) | Mean absorption (cm⁻¹) |
| --- | --- | --- | --- | --- | --- |
| 4 | 7.20, 0.02 | 7.06, 0.01 | 7.52, 0.02 | 20.9 20.5 21.7 | 0.164 |
| 8 | 7.26, 0.04 | 7.10, 0.03 | 7.58, 0.04 | 21.0 20.6 21.8 | 0.700 |
| 12 | 7.37, 0.07 | 7.17, 0.05 | 7.69, 0.07 | 21.3 20.8 22.1 | 1.77 |
| 16 | 7.57, 0.13 | 7.28, 0.07 | 7.88, 0.12 | 21.8 21.1 22.5 | 3.88 |
| 20 | 7.92, 0.24 | 7.45, 0.11 | 8.22, 0.23 | 22.6 21.5 23.3 | 8.76 |
| 24 | 8.68, 0.69 | 7.73, 0.22 | 8.94, 0.66 | 24.4 22.2 24.9 | 26.9 |
| 28 | 8.47, 3.78 | 7.72, 0.84 | 8.61, 3.52 | 26.6 22.3 26.5 | 161 |
| 32 | 5.18, 1.60 | 7.89, 0.40 | 5.97, 1.38 | 16.5 22.6 18.3 | 93.9 |
| 36 | 6.45, 0.57 | 8.66, 0.89 | 7.18, 0.58 | 19.0 24.4 20.9 | 56.2 |
| 40 | 7.14, 0.58 | 8.73, 1.39 | 7.91, 0.88 | 20.8 24.8 22.8 | 83.8 |
| 44 | 8.04, 1.08 | 8.39, 1.93 | 8.19, 1.22 | 23.2 24.5 23.6 | 135 |
| 48 | 8.37, 2.31 | 9.35, 3.55 | 8.56, 3.36 | 24.8 27.8 26.2 | 307 |
| 52 | 7.49, 3.82 | 9.43, 4.87 | 6.55, 1.96 | 25.0 29.4 20.4 | 397 |
| 56 | 5.01, 2.06 | 3.10, 4.68 | 7.52, 1.14 | 16.8 22.6 22.0 | 417 |
| 60 | 6.42, 1.52 | 5.04, 2.89 | 7.58, 2.03 | 19.7 18.7 22.9 | 323 |
| 64 | 6.74, 1.64 | 4.26, 1.59 | 8.42, 1.33 | 20.6 13.8 24.1 | 247 |
| 68 | 5.82, 1.84 | 5.60, 0.88 | 8.94, 1.95 | 18.5 16.8 25.6 | 252 |
| 72 | 6.76, 1.25 | 6.61, 1.08 | 10.14, 2.34 | 20.3 19.7 28.0 | 245 |
| 76 | 7.15, 1.40 | 7.20, 1.60 | 11.67, 4.51 | 21.3 21.6 32.0 | 384 |
| 80 | 7.66, 1.68 | 7.25, 2.29 | 12.21, 8.72 | 22.7 22.4 36.9 | 639 |
| 84 | 7.97, 2.11 | 7.60, 1.89 | 8.36, 14.72 | 23.8 22.8 43.2 | 978 |
| 88 | 8.80, 1.63 | 8.60, 2.63 | -0.42, 10.35 | 25.1 25.5 43.6 | 1120 |
| 92 | 11.14, 2.40 | 9.58, 3.53 | -0.33, 4.54 | 29.7 28.1 31.3 | 956 |
| 96 | 13.67, 6.93 | 10.81, 7.06 | 2.40, 2.30 | 36.4 33.8 12.2 | 1051 |
| 100 | 6.87, 13.16 | 7.28, 10.41 | 4.51, 2.45 | 41.3 36.9 16.5 | 1760 |
| 104 | 3.52, 10.15 | 3.98, 13.03 | 6.13, 3.85 | 37.5 42.3 22.9 | 2109 |
| 108 | 5.45, 7.02 | -1.06, 7.27 | 7.97, 6.21 | 29.7 40.4 29.8 | 1988 |
| 112 | 4.52, 14.11 | -0.95, 5.00 | -0.46, 13.10 | 43.6 35.8 47.4 | 3102 |
| 116 | -4.93, 7.59 | 0.84, 2.29 | -2.23, 4.03 | 55.6 14.7 44.0 | 2617 |
| 120 | -1.30, 3.40 | 3.21, 2.57 | -0.25, 3.03 | 36.4 14.4 26.2 | 1772 |
| 124 | 1.00, 3.61 | 3.18, 5.83 | 0.27, 1.76 | 21.3 26.6 15.7 | 1744 |
| 128 | 1.22, 5.86 | 0.57, 4.71 | 1.23, 1.24 | 29.6 27.6 5.9 | 1875 |
| 132 | -1.64, 3.58 | -0.27, 2.31 | 1.90, 0.89 | 39.5 24.3 4.6 | 1728 |
| 136 | -0.86, 3.12 | 1.03, 1.35 | 2.60, 0.96 | 32.0 7.2 7.0 | 1312 |
| 140 | -1.05, 1.39 | 1.93, 0.91 | 3.14, 0.74 | 39.8 4.7 8.4 | 1001 |
| 144 | -0.02, 0.68 | 3.01, 0.93 | 4.06, 0.82 | 18.8 8.4 11.9 | 639 |
| 148 | 0.71, 0.48 | 4.27, 1.63 | 5.24, 1.33 | 2.4 14.0 16.3 | 586 |
| 152 | 1.22, 0.51 | 4.85, 4.80 | 6.66, 3.22 | 1.5 23.6 22.6 | 1162 |
| 156 | 1.39, 0.44 | -0.18, 4.52 | 6.41, 7.00 | 1.5 30.4 30.1 | 1932 |
| 160 | 1.71, 0.31 | -0.09, 2.00 | -1.87, 8.92 | 2.1 21.1 45.3 | 2334 |
| 164 | 2.03, 0.24 | 0.84, 0.89 | -2.20, 2.78 | 3.2 4.5 47.0 | 1523 |
| 168 | 2.34, 0.24 | 1.64, 0.58 | -0.57, 1.18 | 4.5 2.6 31.0 | 895 |
| 172 | 2.66, 0.30 | 2.28, 0.55 | 0.44, 0.68 | 5.9 4.8 6.7 | 503 |
| 176 | 3.00, 0.51 | 2.89, 0.79 | 1.13, 0.48 | 7.5 7.6 1.3 | 442 |
| 180 | 2.93, 0.83 | 3.03, 1.30 | 1.63, 0.44 | 7.9 9.4 2.1 | 585 |
| 184 | 3.18, 0.89 | 3.39, 1.69 | 1.98, 0.41 | 8.9 11.6 3.3 | 646 |
| 188 | 2.76, 1.60 | 2.31, 3.13 | 2.34, 0.42 | 9.7 16.3 4.7 | 1173 |
| 192 | 2.37, 0.81 | 1.31, 1.48 | 2.73, 0.46 | 5.8 7.5 6.4 | 785 |
| 196 | 2.85, 0.56 | 2.06, 0.91 | 3.23, 0.74 | 7.0 5.1 8.8 | 558 |
| 200 | 3.21, 0.80 | 2.53, 1.27 | 3.40, 1.75 | 8.8 7.8 11.9 | 897 |
| 204 | 3.15, 0.82 | 2.09, 1.15 | 2.12, 1.63 | 8.6 6.2 8.5 | 974 |
| 208 | 3.67, 0.83 | 2.60, 0.81 | 2.56, 0.93 | 10.5 6.6 6.8 | 653 |
| 212 | 4.34, 1.63 | 3.30, 1.16 | 3.24, 1.18 | 14.2 9.9 9.7 | 907 |
| 216 | 3.31, 3.51 | 3.42, 2.59 | 3.01, 2.17 | 18.2 14.8 12.5 | 1920 |
| 220 | 1.61, 2.23 | 1.29, 2.85 | 2.56, 1.73 | 11.9 16.3 9.7 | 2055 |
| 224 | 2.26, 1.38 | 1.31, 1.52 | 3.27, 2.23 | 7.6 7.7 13.2 | 1515 |
| 228 | 2.91, 1.88 | 1.52, 1.60 | 1.70, 4.13 | 11.1 8.1 21.8 | 2189 |
| 232 | 2.15, 3.33 | 1.19, 1.49 | -0.14, 2.04 | 17.4 7.7 21.9 | 2524 |
| 236 | 0.23, 2.04 | 0.90, 0.84 | 0.43, 0.84 | 17.7 3.9 8.0 | 1846 |
| 240 | 0.64, 0.82 | 1.22, 0.40 | 0.93, 0.44 | 5.4 1.0 1.2 | 854 |
| 244 | 1.11, 0.43 | 1.50, 0.24 | 1.27, 0.28 | 1.0 1.2 0.7 | 427 |
| 248 | 1.43, 0.27 | 1.70, 0.16 | 1.51, 0.19 | 1.1 1.8 1.2 | 261 |
| 252 | 1.65, 0.18 | 1.85, 0.12 | 1.69, 0.14 | 1.7 2.4 1.8 | 181 |
| 256 | 1.82, 0.14 | 1.97, 0.10 | 1.83, 0.11 | 2.3 2.8 2.3 | 136 |
| 260 | 1.95, 0.11 | 2.06, 0.08 | 1.95, 0.09 | 2.8 3.2 2.7 | 107 |
| 264 | 2.06, 0.09 | 2.15, 0.07 | 2.04, 0.08 | 3.2 3.6 3.1 | 87.8 |
| 268 | 2.15, 0.07 | 2.22, 0.06 | 2.12, 0.07 | 3.6 3.9 3.5 | 73.9 |
| 272 | 2.22, 0.06 | 2.28, 0.05 | 2.19, 0.06 | 3.9 4.1 3.8 | 63.4 |
| 276 | 2.29, 0.05 | 2.33, 0.04 | 2.26, 0.05 | 4.2 4.4 4.0 | 55.4 |
| 280 | 2.34, 0.05 | 2.38, 0.04 | 2.31, 0.04 | 4.4 4.6 4.3 | 49.0 |

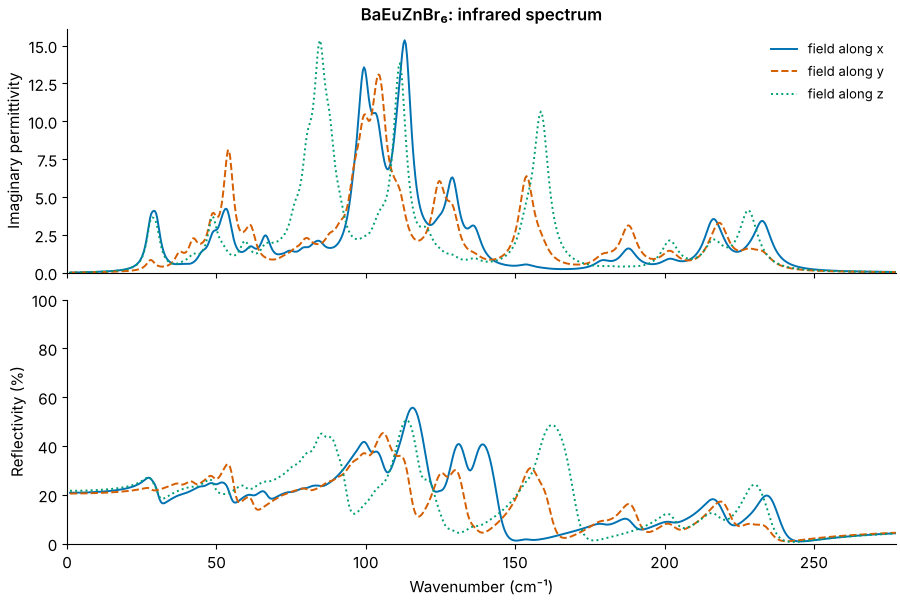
The imaginary permittivity (top) and the reflectivity at normal incidence (bottom) of polymorph S267 of BaEuZnBr6, for light polarised along each Cartesian axis. Each line has an assumed width of 3 cm⁻¹ plus 2% of its frequency.

Without damping, the widest bands of negative permittivity are 137–144 cm⁻¹ along x; 129–133 cm⁻¹ along y; 159–170 cm⁻¹ along z. The widest bands were found on a grid that stops at some weak modes' narrow breaks and steps over others; with no break under 0.5 cm⁻¹ ending one, the widest is 113–122 cm⁻¹ along x; only bands with an end that moves by over 3% are named, and only for this ordering.

## Error bars

The whole strength is 794 ± 1 km/mol per formula unit. Worked out again, it changes by 0.1 with the field's response from the other k-mesh.

The error bars are numerical, and rounded up. They leave out the functional's own error, which is usually the larger, and all effects of temperature.

## Limits

Widths are assumed. Overtones, combinations, free carriers and the shifts that a powder's grains cause are left out.
